# Inelastic neutron scattering: Cd5Bi6PbO18F6, polymorph F1

The nominal charges in Cd5Bi6PbO18F6 are Cd +2, Bi +5, Pb +2, O -2 and F -1.

The phonons here are calculated in the learned interatomic potential that was used for the structure search.

A neutron that creates a phonon loses that phonon's energy, so the scattering at each momentum transfer Q maps the spectrum. For one mode of angular frequency ω and eigenvector e, the strength is |Σ b·exp(−Q·U·Q/2)·(Q·e)/√m|²·(n + 1)·ħ/(2ω). Σ runs over the primitive cell's N atoms, b is the natural element's coherent scattering length in pymatgen's table, U the atom's mean square displacement, m its mass and n the mode's occupation. The dynamical matrix is taken at Q with the atoms' positions in its phases, so e already holds the phase factor through which the atoms interfere. S(Q, E) is the sum of the strengths in an energy bin, averaged over the directions of Q, and divided by N and by the bin's width. Modes under 0.1 THz are left out.

Polymorph F1 is an ensemble of orderings. This covers ordering F1-1 (P1, 36 atoms) and ordering F1-6 (P1, 36 atoms), which stand for 60% and 40% of its weight at 300 K, each for itself and for any uncalculated orderings that are assigned to it.

## Ordering F1-1

The phonons are the learned potential's, from a supercell of 2916 atoms. In each of 40 shells of Q, 0.25 1/Å thick, 100 vectors were drawn at random. The table gives S(Q, E) in thousandths of fm² per meV and atom, averaged over ranges of Q in 1/Å. Empty rows are skipped. Below the optical modes the scattering comes from few of the vectors, and is the least sure. Warming fills the low modes, but its thermal factor also weakens every one-phonon line, so the warm spectrum can lie under the cold one at high energies.

| Energy (meV) | 20 K, Q 0 to 2 | 20 K, Q 2 to 4 | 20 K, Q 4 to 6 | 20 K, Q 6 to 8 | 20 K, Q 8 to 10 | 300 K, Q 2 to 10 |
| --- | --- | --- | --- | --- | --- | --- |
| 0.0 to 2.6 | 0.5 | 8.0 | 24.5 | 43.3 | 60.4 | 199.9 |
| 2.6 to 5.2 | 2.7 | 33.6 | 75.8 | 142.9 | 232.5 | 435.7 |
| 5.2 to 7.8 | 6.3 | 60.2 | 139.0 | 246.8 | 316.7 | 346.7 |
| 7.8 to 10.4 | 5.6 | 48.9 | 116.7 | 212.9 | 272.4 | 233.0 |
| 10.4 to 13.0 | 5.3 | 38.4 | 97.0 | 181.5 | 228.7 | 168.1 |
| 13.0 to 15.6 | 3.6 | 32.4 | 76.7 | 135.2 | 177.7 | 103.3 |
| 15.6 to 18.2 | 5.6 | 34.7 | 82.5 | 144.0 | 187.3 | 97.6 |
| 18.2 to 20.8 | 3.1 | 24.7 | 63.6 | 106.6 | 148.3 | 76.6 |
| 20.8 to 23.4 | 2.3 | 15.3 | 39.8 | 67.1 | 92.1 | 47.2 |
| 23.4 to 26.0 | 1.3 | 11.6 | 29.6 | 49.5 | 74.0 | 36.7 |
| 26.0 to 28.6 | 2.0 | 15.7 | 39.8 | 68.9 | 103.9 | 48.6 |
| 28.6 to 31.2 | 1.1 | 10.8 | 28.5 | 47.6 | 70.5 | 34.9 |
| 31.2 to 33.8 | 1.6 | 12.5 | 32.5 | 58.0 | 82.7 | 39.4 |
| 33.8 to 36.4 | 1.1 | 8.2 | 21.1 | 38.3 | 51.3 | 25.0 |
| 36.4 to 39.0 | 1.0 | 6.5 | 16.2 | 29.0 | 41.7 | 19.2 |
| 39.0 to 41.6 | 0.9 | 5.2 | 14.1 | 24.3 | 35.2 | 16.0 |
| 41.6 to 44.2 | 0.8 | 5.8 | 16.3 | 29.3 | 40.4 | 18.6 |
| 44.2 to 46.8 | 1.0 | 6.9 | 19.4 | 32.3 | 49.8 | 21.7 |
| 46.8 to 49.4 | 1.1 | 7.4 | 19.6 | 33.3 | 50.1 | 21.8 |
| 49.4 to 52.0 | 0.9 | 6.0 | 14.6 | 26.7 | 37.8 | 16.6 |
| 52.0 to 54.6 | 1.4 | 8.5 | 22.0 | 39.1 | 56.3 | 23.9 |
| 54.6 to 57.2 | 0.7 | 4.7 | 12.2 | 20.6 | 32.9 | 13.1 |
| 57.2 to 59.8 | 0.6 | 4.3 | 11.2 | 20.2 | 28.7 | 12.3 |
| 59.8 to 62.4 | 1.2 | 7.2 | 17.8 | 32.8 | 47.1 | 20.2 |
| 62.4 to 65.0 | 0.9 | 4.8 | 13.2 | 22.5 | 33.0 | 14.0 |
| 65.0 to 67.6 | 0.9 | 4.6 | 12.8 | 22.2 | 34.7 | 14.1 |
| 67.6 to 70.2 | 0.6 | 2.6 | 7.5 | 13.3 | 19.6 | 8.1 |
| 70.2 to 72.8 | 1.0 | 4.4 | 11.5 | 20.0 | 28.9 | 12.2 |
| 72.8 to 75.4 | 0.6 | 2.8 | 7.3 | 13.0 | 19.4 | 7.7 |
| 75.4 to 78.0 | 0.2 | 1.0 | 2.5 | 4.3 | 6.3 | 2.6 |
| 78.0 to 80.6 | 0.7 | 2.7 | 7.4 | 12.8 | 19.1 | 7.5 |
| 80.6 to 83.2 | 0.4 | 1.5 | 4.1 | 6.9 | 10.5 | 4.1 |
| 83.2 to 85.8 | 0.0 | 0.1 | 0.2 | 0.7 | 0.7 | 0.3 |
| 194.9 to 197.5 | 0.2 | 2.1 | 3.0 | 3.9 | 8.0 | 1.1 |

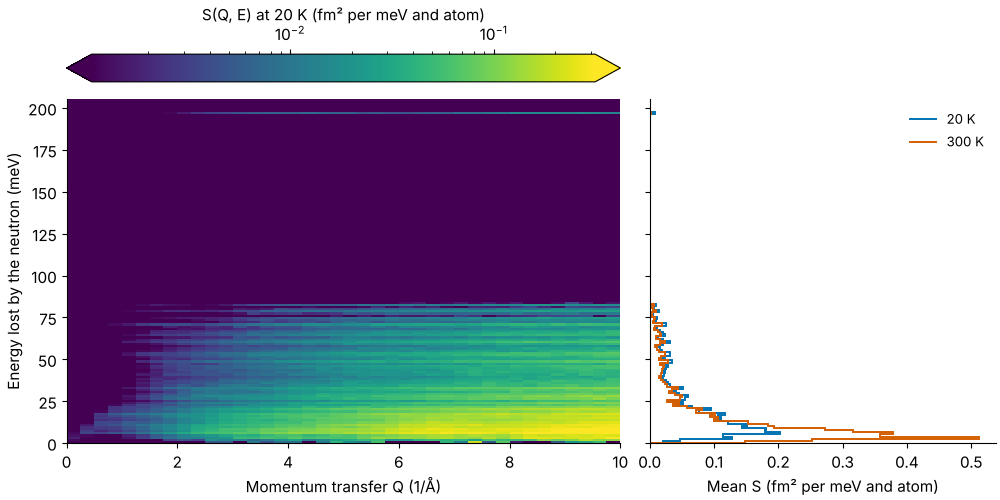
The coherent one-phonon scattering by a powder of ordering F1-1 at 20 K (left, on a logarithmic scale), and its mean over Q from 2 to 10 1/Å at two temperatures (right). The speckle comes from sampling 100 vectors in each shell of Q.

These are the peaks of the mean spectrum at 20 K. A peak is a bin, 1.30 meV wide, that stands over three combined standard errors above the dip between it and any higher one. The search starts after the first bin that lies wholly above 0.1 THz, and at most the ten highest are listed.

| Energy (meV) | THz | S (fm² per meV and atom) | Standard error of S over ten batches of directions |
| --- | --- | --- | --- |
| 3.2 | 0.79 | 0.1278 | ±0.0030 |
| 5.8 | 1.41 | 0.2019 | ±0.0026 |
| 17.5 | 4.24 | 0.1175 | ±0.0009 |
| 20.1 | 4.87 | 0.0948 | ±0.0013 |
| 24.0 | 5.81 | 0.0516 | ±0.0007 |
| 27.9 | 6.76 | 0.0592 | ±0.0006 |
| 33.1 | 8.01 | 0.0521 | ±0.0005 |
| 48.7 | 11.78 | 0.0354 | ±0.0005 |
| 52.6 | 12.73 | 0.0317 | ±0.0002 |
| 60.4 | 14.61 | 0.0314 | ±0.0004 |

## Ordering F1-6

The phonons are the learned potential's, from a supercell of 2916 atoms. In each of 40 shells of Q, 0.25 1/Å thick, 100 vectors were drawn at random. The table gives S(Q, E) in thousandths of fm² per meV and atom, averaged over ranges of Q in 1/Å. Empty rows are skipped. Below the optical modes the scattering comes from few of the vectors, and is the least sure. Warming fills the low modes, but its thermal factor also weakens every one-phonon line, so the warm spectrum can lie under the cold one at high energies.

| Energy (meV) | 20 K, Q 0 to 2 | 20 K, Q 2 to 4 | 20 K, Q 4 to 6 | 20 K, Q 6 to 8 | 20 K, Q 8 to 10 | 300 K, Q 2 to 10 |
| --- | --- | --- | --- | --- | --- | --- |
| 0.0 to 2.6 | 0.4 | 8.5 | 26.4 | 43.5 | 76.4 | 238.0 |
| 2.6 to 5.2 | 2.3 | 30.1 | 70.0 | 137.2 | 206.7 | 393.5 |
| 5.2 to 7.8 | 5.5 | 53.0 | 129.8 | 239.5 | 309.0 | 359.8 |
| 7.8 to 10.4 | 4.7 | 46.2 | 111.4 | 200.1 | 271.5 | 247.0 |
| 10.4 to 13.0 | 4.6 | 41.5 | 99.4 | 171.6 | 227.4 | 158.0 |
| 13.0 to 15.5 | 4.1 | 31.5 | 81.6 | 143.8 | 183.4 | 109.9 |
| 15.5 to 18.1 | 4.5 | 30.1 | 71.3 | 125.8 | 168.7 | 91.6 |
| 18.1 to 20.7 | 3.8 | 26.1 | 65.5 | 108.1 | 149.2 | 71.4 |
| 20.7 to 23.3 | 2.5 | 16.4 | 40.0 | 71.9 | 99.6 | 48.4 |
| 23.3 to 25.9 | 1.9 | 13.5 | 35.1 | 62.6 | 85.6 | 43.2 |
| 25.9 to 28.5 | 1.5 | 14.1 | 34.8 | 60.4 | 88.3 | 43.5 |
| 28.5 to 31.1 | 1.1 | 9.6 | 24.8 | 43.6 | 62.7 | 30.6 |
| 31.1 to 33.7 | 1.3 | 11.6 | 28.4 | 50.7 | 73.8 | 36.3 |
| 33.7 to 36.3 | 1.4 | 10.3 | 27.7 | 47.5 | 69.4 | 32.3 |
| 36.3 to 38.9 | 1.0 | 6.4 | 17.3 | 30.6 | 40.9 | 19.8 |
| 38.9 to 41.5 | 1.0 | 7.0 | 19.4 | 33.5 | 48.8 | 22.3 |
| 41.5 to 44.0 | 1.2 | 8.2 | 21.9 | 39.5 | 55.9 | 25.1 |
| 44.0 to 46.6 | 1.3 | 8.8 | 24.3 | 40.8 | 60.4 | 26.1 |
| 46.6 to 49.2 | 1.1 | 6.7 | 18.5 | 31.3 | 46.2 | 19.6 |
| 49.2 to 51.8 | 1.1 | 7.1 | 18.1 | 31.4 | 47.0 | 19.9 |
| 51.8 to 54.4 | 1.0 | 6.3 | 15.8 | 28.0 | 42.4 | 17.4 |
| 54.4 to 57.0 | 0.8 | 6.2 | 15.7 | 28.9 | 42.8 | 17.9 |
| 57.0 to 59.6 | 0.9 | 5.5 | 14.8 | 26.4 | 38.6 | 16.4 |
| 59.6 to 62.2 | 0.7 | 4.2 | 10.0 | 19.7 | 27.0 | 11.5 |
| 62.2 to 64.8 | 1.0 | 5.7 | 15.3 | 25.6 | 37.1 | 16.0 |
| 64.8 to 67.4 | 1.0 | 4.8 | 12.8 | 21.9 | 31.4 | 13.5 |
| 67.4 to 70.0 | 0.8 | 3.7 | 9.7 | 16.7 | 25.9 | 10.4 |
| 70.0 to 72.5 | 1.2 | 5.1 | 13.4 | 24.1 | 36.0 | 14.7 |
| 72.5 to 75.1 | 0.6 | 2.3 | 6.6 | 10.8 | 15.9 | 6.6 |
| 75.1 to 77.7 | 0.9 | 3.5 | 9.0 | 15.9 | 25.4 | 9.6 |
| 77.7 to 80.3 | 0.0 | 0.1 | 0.1 | 0.2 | 0.2 | 0.1 |
| 194.3 to 196.9 | 0.2 | 2.1 | 3.0 | 4.0 | 8.2 | 1.0 |

These are the peaks of the mean spectrum at 20 K. A peak is a bin, 1.30 meV wide, that stands over three combined standard errors above the dip between it and any higher one. The search starts after the first bin that lies wholly above 0.1 THz, and at most the ten highest are listed.

| Energy (meV) | THz | S (fm² per meV and atom) | Standard error of S over ten batches of directions |
| --- | --- | --- | --- |
| 7.1 | 1.72 | 0.1933 | ±0.0022 |
| 12.3 | 2.98 | 0.1386 | ±0.0011 |
| 16.2 | 3.92 | 0.1240 | ±0.0013 |
| 20.1 | 4.86 | 0.1018 | ±0.0009 |
| 25.3 | 6.11 | 0.0532 | ±0.0005 |
| 27.9 | 6.73 | 0.0594 | ±0.0009 |
| 33.0 | 7.99 | 0.0417 | ±0.0008 |
| 42.1 | 10.18 | 0.0333 | ±0.0007 |
| 44.7 | 10.81 | 0.0341 | ±0.0009 |
| 51.2 | 12.37 | 0.0311 | ±0.0005 |

## Limits

As a test, six supercells were drawn from the harmonic phonons' own distribution of displacements, with zero-point motion. This is the rms force that the harmonic constants miss in them, as a share of the whole, at the first of 100, 300 and 600 K where it passes 40%. The test's supercell is smaller than the phonons', and has harmonic constants of its own. A large share need not shift an element's mean frequency much.

| T (K) | All atoms of ordering F1-1 | O | F | Cd | Pb | Bi |
| --- | --- | --- | --- | --- | --- | --- |
| 100 | 65% | 70% | 29% | 25% | 22% | 23% |

| T (K) | All atoms of ordering F1-6 | O | F | Cd | Pb | Bi |
| --- | --- | --- | --- | --- | --- | --- |
| 100 | 60% | 67% | 24% | 25% | 21% | 21% |

The bars cover the sampling alone. Incoherent scattering, absorption, scattering by several phonons and the modes' widths are left out, as is which Q and E an instrument can reach. In ordering F1-1 65% of the rms force at 100 K isn't harmonic, so its values at that temperature and above are rough. In ordering F1-6 60% of the rms force at 100 K isn't harmonic, so its values at that temperature and above are rough. No separate long-range electric term is added to the phonons, so the splitting of longitudinal from transverse optical modes is missing at Γ and rough near it. Neutrons are strongly absorbed by natural Cd, and that absorption is left out. The potential has no spins, and magnetic scattering is left out. The scattering length of Cd is complex and depends on energy, and one real number is used for it.
